# Local structure and the atoms' vibrations: LiGaPdI4, polymorph S1

The nominal charges in LiGaPdI4 are Li +1, Ga +1, Pd +2 and I -1.

The phonons here are calculated in the learned interatomic potential that was used for the structure search.

Total scattering and X-ray absorption fine structure see distances between atoms, blurred by vibration. Neighbours tend to move together, so the blur is less than their separate motions would give. For two atoms joined by the unit vector d, the mean square relative displacement is σ² = d·U₁·d + d·U₂·d − 2⟨(d·u₁)(d·u₂)⟩, where U is an atom's own mean square displacement and the last term is summed over all the phonons with their phases.

Polymorph S1's values are those of ordering S1 (P4_322, 28 atoms) alone. It stands for 100% of the weight at 300 K, which is its own and that of any other orderings that weren't calculated and are assigned to it. It is periodic, so disorder among the sites isn't included.

## Polymorph S1

The phonons are the learned potential's, from a supercell of 1456 atoms and a mesh of 10×10×6 wave vectors. Distances are those of its static structure, with no thermal expansion.

### Near contacts

Each row is a set of contacts that symmetry makes equal, in the first shell of its two elements. Two elements are listed if their shortest distance is within 1.25 times the larger of their nearest-neighbour distances. A shell ends at the widest gap in their distances that begins within 1.35 times the shortest. σ² is in Å². The last column is the share of the two atoms' separate motion at 300 K that their moving together removes.

| Pair | Length (Å) | In the primitive cell | σ² at 20 K | σ² at 100 K | σ² at 200 K | σ² at 300 K | σ² at 450 K | σ² at 600 K | Correlation |
| --- | --- | --- | --- | --- | --- | --- | --- | --- | --- |
| Li–I | 2.925 | 8 | 0.0123 | 0.0150 | 0.0224 | 0.0312 | 0.0451 | 0.0594 | 45% |
| Li–I | 2.938 | 8 | 0.0125 | 0.0155 | 0.0234 | 0.0327 | 0.0474 | 0.0624 | 44% |
| Li–I | 2.982 | 8 | 0.0144 | 0.0184 | 0.0288 | 0.0408 | 0.0595 | 0.0786 | 37% |
| Ga–Pd | 2.488 | 8 | 0.0022 | 0.0027 | 0.0041 | 0.0057 | 0.0083 | 0.0110 | 85% |
| Ga–I | 2.607 | 8 | 0.0020 | 0.0023 | 0.0035 | 0.0049 | 0.0070 | 0.0093 | 86% |
| Ga–I | 3.161 | 8 | 0.0054 | 0.0135 | 0.0258 | 0.0383 | 0.0572 | 0.0762 | 23% |
| Ga–I | 3.416 | 8 | 0.0035 | 0.0071 | 0.0130 | 0.0192 | 0.0285 | 0.0379 | 43% |
| Pd–Pd | 3.021 | 4 | 0.0031 | 0.0066 | 0.0122 | 0.0179 | 0.0267 | 0.0355 | 51% |
| Pd–I | 2.666 | 8 | 0.0018 | 0.0023 | 0.0038 | 0.0053 | 0.0078 | 0.0103 | 83% |
| Pd–I | 2.910 | 8 | 0.0029 | 0.0052 | 0.0094 | 0.0138 | 0.0205 | 0.0273 | 60% |

Where a shell is narrow, a measurement sees its thermal σ² and the static variance of its lengths added together. By kind, and split at any gap of over 0.2 Å, these are:

| Pair | Contacts in the primitive cell | Mean length (Å) | Static variance (Å²) | Thermal σ² at 20 K (Å²) | At 300 K | Range of lengths (Å) | Range of σ² at 300 K |
| --- | --- | --- | --- | --- | --- | --- | --- |
| Li–I | 24 | 2.948 | 0.0006 | 0.0130 | 0.0349 | 2.925 to 2.982 | 0.0312 to 0.0408 |
| Ga–Pd | 8 | 2.488 | 0.0000 | 0.0022 | 0.0057 | 2.488 to 2.488 | 0.0057 to 0.0057 |
| Ga–I from 2.61 Å | 8 | 2.607 | 0.0000 | 0.0020 | 0.0049 | 2.607 to 2.607 | 0.0049 to 0.0049 |
| Ga–I from 3.16 Å | 8 | 3.161 | 0.0000 | 0.0054 | 0.0383 | 3.161 to 3.161 | 0.0383 to 0.0383 |
| Ga–I from 3.42 Å | 8 | 3.416 | 0.0000 | 0.0035 | 0.0192 | 3.416 to 3.416 | 0.0192 to 0.0192 |
| Pd–Pd | 4 | 3.021 | 0.0000 | 0.0031 | 0.0179 | 3.021 to 3.021 | 0.0179 to 0.0179 |
| Pd–I from 2.67 Å | 8 | 2.666 | 0.0000 | 0.0018 | 0.0053 | 2.666 to 2.666 | 0.0053 to 0.0053 |
| Pd–I from 2.91 Å | 8 | 2.910 | 0.0000 | 0.0029 | 0.0138 | 2.910 to 2.910 | 0.0138 to 0.0138 |

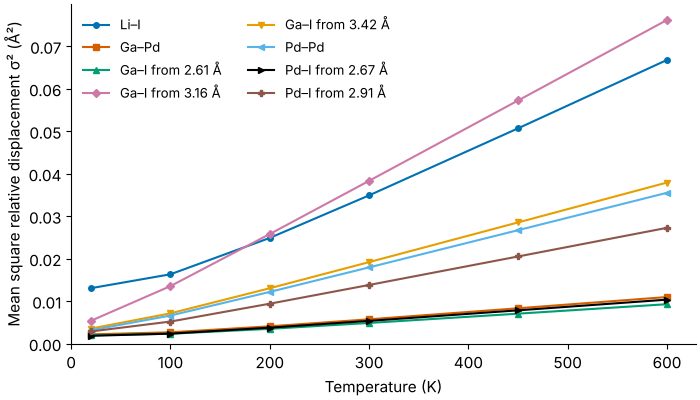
The mean σ² of each kind of near contact in S1. A stiff bond has a small value that rises slowly.

### Pair distribution

Every pair within 13.5 Å adds a Gaussian of variance σ² at its distance. With ρᵢⱼ(r) the pairs of two elements per Å and per atom, each counted from both of its atoms, ρ the atoms per Å³ and w an element's weight, G(r) = Σ wᵢ·wⱼ·ρᵢⱼ(r)/(⟨w⟩²·r) − 4πr·ρ. Here ρ = 1/29.630. For X-rays w is taken as the atomic number, and for neutrons it is the natural element's scattering length in pymatgen's table. That length is negative for Li, whose pairs with the other elements give negative peaks. At 300 K, in 1/Å²:

| r (Å) | X-rays | neutrons |
| --- | --- | --- |
| 1.20 | −0.51 | −0.51 |
| 1.30 | −0.55 | −0.55 |
| 1.40 | −0.59 | −0.59 |
| 1.50 | −0.64 | −0.64 |
| 1.60 | −0.68 | −0.68 |
| 1.70 | −0.72 | −0.72 |
| 1.80 | −0.76 | −0.76 |
| 1.90 | −0.81 | −0.81 |
| 2.00 | −0.85 | −0.85 |
| 2.10 | −0.89 | −0.89 |
| 2.20 | −0.93 | −0.93 |
| 2.30 | −0.93 | −0.86 |
| 2.40 | −0.47 | 0.29 |
| 2.50 | 0.44 | 2.16 |
| 2.60 | 1.58 | 3.01 |
| 2.70 | 1.10 | 1.33 |
| 2.80 | 0.01 | −0.37 |
| 2.90 | 0.22 | −0.21 |
| 3.00 | 0.12 | −0.15 |
| 3.10 | −0.35 | −0.37 |
| 3.20 | −0.66 | −0.44 |
| 3.30 | −0.75 | −0.32 |
| 3.40 | −0.82 | −0.31 |
| 3.50 | −0.98 | −0.62 |
| 3.60 | −1.03 | −0.93 |
| 3.70 | −0.59 | −0.79 |
| 3.80 | 0.32 | −0.19 |
| 3.90 | 1.21 | 0.43 |
| 4.00 | 1.73 | 0.76 |
| 4.10 | 2.00 | 1.01 |
| 4.20 | 2.28 | 1.48 |
| 4.30 | 2.24 | 1.72 |
| 4.40 | 1.54 | 1.19 |
| 4.50 | 0.62 | 0.33 |
| 4.60 | −0.16 | −0.34 |
| 4.70 | −0.66 | −0.66 |
| 4.80 | −0.66 | −0.55 |
| 4.90 | −0.33 | −0.20 |
| 5.00 | −0.26 | −0.09 |
| 5.10 | −0.48 | −0.21 |
| 5.20 | −0.66 | −0.29 |
| 5.30 | −0.80 | −0.42 |
| 5.40 | −1.03 | −0.81 |
| 5.50 | −1.28 | −1.27 |
| 5.60 | −1.34 | −1.49 |
| 5.70 | −1.12 | −1.36 |
| 5.80 | −0.70 | −1.00 |
| 5.90 | −0.32 | −0.64 |
| 6.00 | −0.27 | −0.57 |
| 6.10 | −0.55 | −0.77 |
| 6.20 | −0.69 | −0.79 |
| 6.30 | −0.42 | −0.32 |
| 6.40 | 0.10 | 0.49 |
| 6.50 | 0.48 | 1.08 |
| 6.60 | 0.52 | 1.10 |
| 6.70 | 0.43 | 0.78 |
| 6.80 | 0.51 | 0.61 |
| 6.90 | 0.80 | 0.77 |
| 7.00 | 1.12 | 1.06 |
| 7.10 | 1.25 | 1.21 |
| 7.20 | 1.06 | 1.04 |
| 7.30 | 0.71 | 0.68 |
| 7.40 | 0.47 | 0.37 |
| 7.50 | 0.32 | 0.11 |
| 7.60 | 0.05 | −0.22 |
| 7.70 | −0.35 | −0.59 |
| 7.80 | −0.74 | −0.93 |
| 7.90 | −1.04 | −1.23 |
| 8.00 | −1.19 | −1.41 |

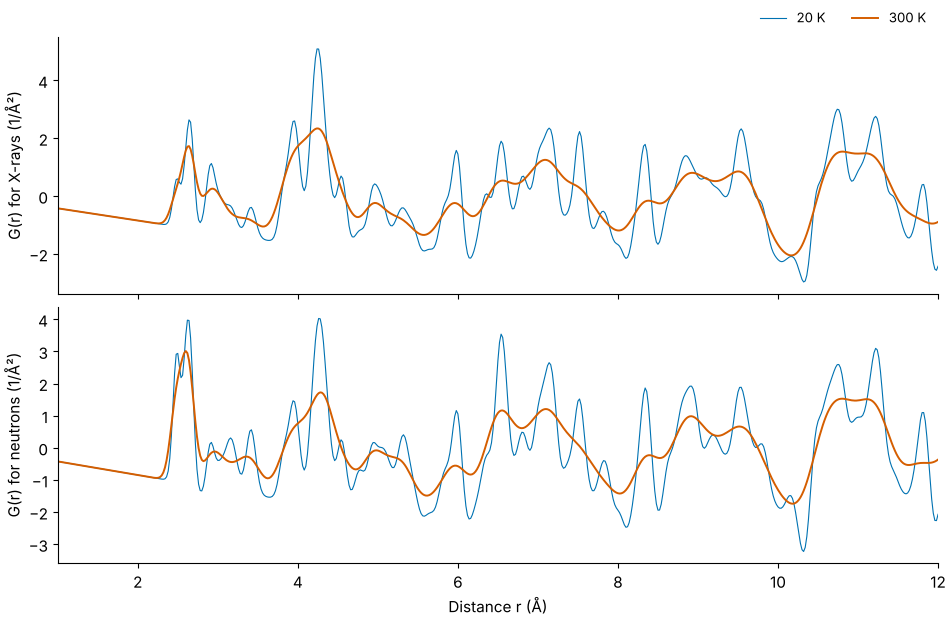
The reduced pair distribution function of S1 at 20 and 300 K, weighted for X-rays and for neutrons. The peaks' widths come from harmonic vibration alone, with no instrument's blur.

### Kinetic energies and isotopes

An atom's kinetic energy K is half of its share of every mode's energy, and its mean force constant is its mass times its mean square angular frequency. K exceeds the classical 3kT/2 by an amount that, when hot, goes as the force constant over the mass, so among one element's sites the stiffest draws the heavy isotopes most. Modes too soft to count elsewhere are given their classical energy here. For a nominal isotope one unit heavier than the element's mean mass m, whether or not it has one, ln β = (K/kT − 3/2)/(m + 1), to first order in the mass. For the first site below at 300 K that is (42.166/25.852 − 1.5)/(6.94 + 1) = 16.50×10⁻³. Between two phases at equilibrium the difference of their 1000 ln β is the vibrational part of the fractionation, per thousand. In the heaviest elements the nucleus's size matters more.

| Element | Atoms | Nearest neighbour (Å) | K at 20 K (meV) | K at 300 K | K at 600 K | Force constant (N/m) | 1000 ln β at 300 K | At 600 K |
| --- | --- | --- | --- | --- | --- | --- | --- | --- |
| Li | 4 | 2.925 | 19.715 | 42.166 | 79.274 | 19 | 16.50 | 4.19 |
| Ga | 4 | 2.488 | 14.332 | 40.903 | 78.632 | 119 | 1.16 | 0.29 |
| Pd | 4 | 2.488 | 11.463 | 40.129 | 78.237 | 115 | 0.49 | 0.12 |
| I | 8 | 2.607 | 7.572 | 39.384 | 77.861 | 62 | 0.18 | 0.05 |
| I | 8 | 2.666 | 8.163 | 39.455 | 77.896 | 69 | 0.20 | 0.05 |

## Limits

As a test, six supercells were drawn from the harmonic phonons' own distribution of displacements, with zero-point motion. This is the rms force that the harmonic constants miss in them, as a share of the whole, at the first of 100, 300 and 600 K where it passes 40%. The test's supercell is smaller than the phonons', and has harmonic constants of its own. A large share need not shift an element's mean frequency much.

| T (K) | All atoms of S1 | Li | Ga | Pd | I |
| --- | --- | --- | --- | --- | --- |
| 300 | 35% | 54% | 33% | 33% | 33% |
| 600 | 50% | 66% | 49% | 48% | 48% |

The motion is harmonic, so the peaks are symmetric. These values have no error bar of their own. In S1 50% of the rms force at 600 K isn't harmonic, so its values at that temperature and above are rough. For Li in S1 54% of the rms force isn't harmonic at 300 K, so that element's motion is rough from there. No separate long-range electric term is added to the phonons, so the splitting of longitudinal from transverse optical modes is missing at Γ and rough near it.
